# Inelastic neutron scattering: Os5Pd3, polymorph S2

Os5Pd3 is treated as an alloy, with no charges.

The phonons here are calculated in the learned interatomic potential that was used for the structure search.

A neutron that creates a phonon loses that phonon's energy, so the scattering at each momentum transfer Q maps the spectrum. For one mode of angular frequency ω and eigenvector e, the strength is |Σ b·exp(−Q·U·Q/2)·(Q·e)/√m|²·(n + 1)·ħ/(2ω). Σ runs over the primitive cell's N atoms, b is the natural element's coherent scattering length in pymatgen's table, U the atom's mean square displacement, m its mass and n the mode's occupation. The dynamical matrix is taken at Q with the atoms' positions in its phases, so e already holds the phase factor through which the atoms interfere. S(Q, E) is the sum of the strengths in an energy bin, averaged over the directions of Q, and divided by N and by the bin's width. Modes under 0.1 THz are left out.

## Polymorph S2

The phonons are the learned potential's, from a supercell of 3168 atoms. In each of 40 shells of Q, 0.25 1/Å thick, 100 vectors were drawn at random. The table gives S(Q, E) in thousandths of fm² per meV and atom, averaged over ranges of Q in 1/Å. Empty rows are skipped. Below the optical modes the scattering comes from few of the vectors, and is the least sure. Warming fills the low modes, but its thermal factor also weakens every one-phonon line, so the warm spectrum can lie under the cold one at high energies.

| Energy (meV) | 20 K, Q 0 to 2 | 20 K, Q 2 to 4 | 20 K, Q 4 to 6 | 20 K, Q 6 to 8 | 20 K, Q 8 to 10 | 300 K, Q 2 to 10 |
| --- | --- | --- | --- | --- | --- | --- |
| 0.0 to 0.8 | 0.0 | 0.0 | 0.0 | 0.0 | 0.0 | 0.0 |
| 0.8 to 1.5 | 0.0 | 0.0 | 1.8 | 0.9 | 1.8 | 11.9 |
| 1.5 to 2.3 | 0.1 | 3.8 | 0.0 | 0.5 | 40.5 | 90.7 |
| 2.3 to 3.1 | 0.0 | 1.6 | 0.7 | 8.3 | 15.8 | 46.5 |
| 3.1 to 3.9 | 0.1 | 1.1 | 8.3 | 3.7 | 37.3 | 74.1 |
| 3.9 to 4.6 | 0.0 | 2.4 | 6.9 | 8.0 | 29.6 | 61.4 |
| 4.6 to 5.4 | 0.1 | 7.0 | 10.1 | 15.8 | 31.4 | 77.6 |
| 5.4 to 6.2 | 0.1 | 5.1 | 10.4 | 9.2 | 41.4 | 69.8 |
| 6.2 to 7.0 | 0.1 | 6.9 | 21.5 | 17.9 | 47.4 | 89.6 |
| 7.0 to 7.7 | 0.1 | 7.3 | 17.0 | 26.5 | 61.0 | 96.8 |
| 7.7 to 8.5 | 0.1 | 6.0 | 17.6 | 21.0 | 63.4 | 86.5 |
| 8.5 to 9.3 | 0.2 | 7.6 | 24.7 | 46.9 | 52.9 | 98.6 |
| 9.3 to 10.1 | 0.1 | 9.0 | 22.9 | 45.7 | 55.7 | 93.0 |
| 10.1 to 10.8 | 0.2 | 9.4 | 29.4 | 50.9 | 80.1 | 111.8 |
| 10.8 to 11.6 | 0.2 | 12.1 | 39.7 | 50.7 | 82.1 | 115.5 |
| 11.6 to 12.4 | 0.3 | 12.4 | 34.5 | 66.8 | 109.8 | 131.2 |
| 12.4 to 13.2 | 0.2 | 17.4 | 46.5 | 84.3 | 134.6 | 159.1 |
| 13.2 to 13.9 | 0.4 | 26.9 | 65.5 | 115.5 | 170.3 | 205.0 |
| 13.9 to 14.7 | 0.7 | 32.0 | 80.4 | 151.5 | 235.6 | 260.6 |
| 14.7 to 15.5 | 1.1 | 37.3 | 94.9 | 188.0 | 269.2 | 297.2 |
| 15.5 to 16.3 | 1.0 | 37.5 | 98.6 | 196.7 | 281.4 | 299.4 |
| 16.3 to 17.0 | 1.3 | 39.9 | 111.1 | 212.5 | 303.0 | 316.2 |
| 17.0 to 17.8 | 1.5 | 38.1 | 109.5 | 222.7 | 312.4 | 313.9 |
| 17.8 to 18.6 | 1.4 | 34.5 | 90.9 | 187.2 | 283.0 | 265.3 |
| 18.6 to 19.4 | 1.9 | 32.9 | 97.0 | 179.2 | 277.5 | 255.1 |
| 19.4 to 20.1 | 2.4 | 36.0 | 94.2 | 173.3 | 298.8 | 256.0 |
| 20.1 to 20.9 | 2.8 | 29.2 | 82.9 | 147.1 | 241.7 | 208.2 |
| 20.9 to 21.7 | 3.5 | 27.7 | 85.2 | 149.3 | 243.3 | 205.5 |
| 21.7 to 22.5 | 4.1 | 31.6 | 80.9 | 143.2 | 231.6 | 193.9 |
| 22.5 to 23.2 | 4.9 | 31.6 | 83.0 | 157.0 | 262.9 | 208.2 |
| 23.2 to 24.0 | 4.4 | 20.2 | 61.0 | 119.6 | 175.9 | 144.2 |
| 24.0 to 24.8 | 5.9 | 22.4 | 54.1 | 108.7 | 186.7 | 138.9 |
| 24.8 to 25.6 | 6.2 | 21.6 | 44.4 | 99.7 | 167.6 | 121.1 |
| 25.6 to 26.3 | 9.4 | 26.7 | 71.9 | 148.0 | 242.9 | 174.5 |
| 26.3 to 27.1 | 10.9 | 26.1 | 74.2 | 149.0 | 265.3 | 181.4 |
| 27.1 to 27.9 | 8.4 | 17.5 | 46.0 | 102.7 | 190.2 | 123.3 |
| 27.9 to 28.7 | 1.7 | 3.9 | 9.7 | 15.6 | 38.3 | 22.1 |
| 28.7 to 29.4 | 0.6 | 1.5 | 3.3 | 6.3 | 12.8 | 7.6 |
| 29.4 to 30.2 | 0.1 | 0.4 | 0.6 | 0.9 | 2.6 | 1.4 |

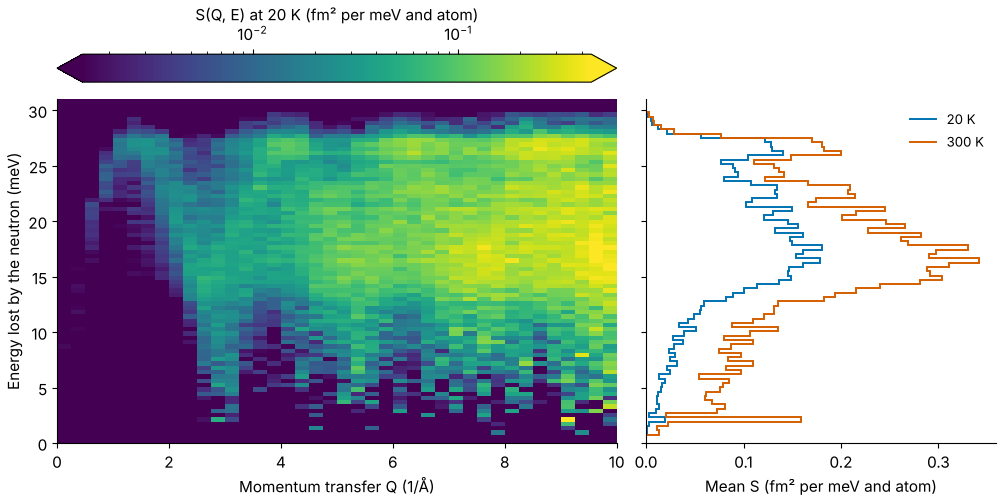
The coherent one-phonon scattering by a powder of S2 at 20 K (left, on a logarithmic scale), and its mean over Q from 2 to 10 1/Å at two temperatures (right). The speckle comes from sampling 100 vectors in each shell of Q.

These are the peaks of the mean spectrum at 20 K. A peak is a bin, 0.39 meV wide, that stands over three combined standard errors above the dip between it and any higher one. The search starts after the first bin that lies wholly above 0.1 THz, and at most the ten highest are listed.

| Energy (meV) | THz | S (fm² per meV and atom) | Standard error of S over ten batches of directions |
| --- | --- | --- | --- |
| 17.6 | 4.26 | 0.1803 | ±0.0053 |
| 19.6 | 4.73 | 0.1556 | ±0.0043 |
| 21.1 | 5.11 | 0.1500 | ±0.0076 |
| 22.3 | 5.39 | 0.1349 | ±0.0049 |
| 24.2 | 5.85 | 0.0942 | ±0.0025 |
| 26.1 | 6.32 | 0.1402 | ±0.0047 |

## Limits

The bars cover the sampling alone. Incoherent scattering, absorption, scattering by several phonons and the modes' widths are left out, as is which Q and E an instrument can reach.
